# Isotope shifts of the vibrations: GdHoScSnBr11, polymorph F1

The nominal charges in GdHoScSnBr11 are Gd +3, Ho +3, Sc +3, Sn +2 and Br -1.

## Ordering F1-156 (P1)

It stands for 53% of the polymorph at 300 K. Its modes are its own, so what follows isn't averaged with other orderings.

The modes are from r²SCAN+rVV10 with a Hubbard U of 3.78 eV on Gd, in our DFT code. The log of the vibrations tells of the spins, the U and the 4f electrons.

Changing an isotope changes the masses and leaves the force constants alone, so the shifts show which atoms each line belongs to. The dynamical matrix was built again from the force constants that were calculated for the vibrations at Γ, with each of the elements below in turn given another mass, and modes were paired by the overlap of their eigenvectors. A star marks a pair whose squared overlap is under 0.7, where the new mass mixes neighbouring modes and the shift means little. The masses are physical constants.

| Element | Usual mass (amu) | Substituted mass (amu) |
| --- | --- | --- |
| Br | 79.904 | 80.916 |
| Sn | 118.710 | 123.905 |

| cm⁻¹ | Symmetry | Br's share (%), and shift with ⁸¹Br (cm⁻¹) | Sn's share (%), and shift with ¹²⁴Sn (cm⁻¹) |
| --- | --- | --- | --- |
| 21.4 | A | 70, -0.09 | 9, -0.04 |
| 26.2 | A | 57, -0.09 | 4, -0.02 |
| 27.3 | A | 61, -0.11 | 12, -0.07 |
| 28.2 | A | 62, -0.11 | 7, -0.05 |
| 29.2 | A | 55, -0.10 | 6, -0.04 |
| 31.2 | A | 64, -0.13 | 10, -0.07 |
| 32.6 | A | 55, -0.11 | 21, -0.15 |
| 33.2 | A | 60, -0.13 | 6, -0.04 |
| 33.7 | A | 51, -0.11 | 9, -0.06 |
| 35.7 | A | 59, -0.13 | 3, -0.03 |
| 36.3 | A | 63, -0.14 | 6, -0.04 |
| 37.4 | A | 51, -0.12 | 31, -0.26 |
| 38.4 | A | 72, -0.18 | 12, -0.10 |
| 39.9 | A | 78, -0.20 | 3, -0.03 |
| 40.5 | A | 71, -0.18 | 14, -0.12 |
| 41.8 | A | 64, -0.17 | 13, -0.13 |
| 42.4 | A | 74, -0.20 | 10, -0.10 |
| 42.8 | A | 75, -0.20 | 6, -0.05 |
| 43.5 | A | 74, -0.20 | 10, -0.10 |
| 44.2 | A | 62, -0.17 | 20, -0.18 |
| 45.5 | A | 53, -0.15 | 29, -0.28 |
| 46.2 | A | 56, -0.17 | 24, -0.24 |
| 47.2 | A | 47, -0.14 | 10, -0.10 |
| 47.4 | A | 65, -0.19 | 17, -0.17 |
| 48.2 | A | 40, -0.12 | 28, -0.29 |
| 49.8 | A | 78, -0.24 | 3, -0.03 |
| 52.1 | A | 75, -0.25 | 9, -0.11 |
| 52.9 | A | 63, -0.21 | 21, -0.26 |
| 53.8 | A | 78, -0.26 | 6, -0.07 |
| 54.5 | A | 55, -0.19 | 23, -0.27 |
| 55.5 | A | 68, -0.24 | 11, -0.13 |
| 57.0 | A | 60, -0.22 | 5, -0.07 |
| 57.5 | A | 60, -0.22 | 22, -0.27 |
| 58.9 | A | 76, -0.28 | 7, -0.09 |
| 59.3 | A | 74, -0.27 | 9, -0.10 |
| 60.0 | A | 79, -0.30 | 6, -0.08 |
| 61.4 | A | 65, -0.25 | 19, -0.26 |
| 62.2 | A | 77, -0.31 | 4, -0.05 |
| 62.5 | A | 84, -0.32 | 4, -0.05 |
| 63.8 | A | 91, -0.36 | 3, -0.04 |
| 64.3 | A | 82, -0.33 | 6, -0.07 |
| 64.9 | A | 89, -0.36 | 5, -0.07 |
| 65.5 | A | 90, -0.37 | 3, -0.04 |
| 66.2 | A | 83, -0.35 | 5, -0.07 |
| 67.4 | A | 80, -0.34 | 4, -0.07 |
| 68.2 | A | 91, -0.39 | 3, -0.05 |
| 69.5 | A | 80, -0.35 | 7, -0.10 |
| 69.8 | A | 74, -0.32 | 4, -0.06 |
| 70.4 | A | 85, -0.37 | 3, -0.05 |
| 70.8 | A | 78, -0.34 | 7, -0.10 |
| 72.8 | A | 83, -0.38 | 5, -0.09 |
| 73.2 | A | 77, -0.35 | 8, -0.13 |
| 73.9 | A | 83, -0.39 | 4, -0.08 |
| 74.5 | A | 73, -0.35 | 16, -0.31 |
| 75.0 | A | 77, -0.36 | 12, -0.18 |
| 75.6 | A | 84, -0.39 | 7, -0.11 |
| 75.9 | A | 76, -0.36 | 14, -0.20 |
| 76.9 | A | 68, -0.33 | 17, -0.29 |
| 77.5 | A | 78, -0.38 | 11, -0.19 |
| 78.5 | A | 78, -0.38 | 10, -0.15 |
| 79.5 | A | 75, -0.38 | 8, -0.15 |
| 79.9 | A | 80, -0.40 | 6, -0.10 |
| 81.0 | A | 72, -0.37 | 9, -0.21 |
| 81.9 | A | 65, -0.33 | 20, -0.33 |
| 82.1 | A | 81, -0.42 | 7, -0.10 |
| 82.9 | A | 67, -0.35 | 11, -0.18 |
| 83.4 | A | 66, -0.34 | 7, -0.13 |
| 84.0 | A | 75, -0.39 | 8, -0.13 |
| 84.4 | A | 73, -0.39 | 6, -0.11 |
| 85.5 | A | 69, -0.37 | 2, -0.04 |
| 85.8 | A | 78, -0.42 | 1, -0.02 |
| 86.4 | A | 74, -0.40 | 6, -0.11 |
| 88.6 | A | 76, -0.43 | 13, -0.40* |
| 89.0 | A | 64, -0.35 | 28, -0.37* |
| 90.7 | A | 75, -0.43 | 12, -0.23 |
| 91.3 | A | 84, -0.48 | 9, -0.18 |
| 93.3 | A | 81, -0.47 | 4, -0.08 |
| 95.0 | A | 85, -0.51 | 2, -0.05 |
| 96.9 | A | 90, -0.55 | 4, -0.10 |
| 97.7 | A | 79, -0.49 | 16, -0.33 |
| 99.1 | A | 89, -0.55 | 3, -0.06 |
| 99.7 | A | 89, -0.56 | 3, -0.07 |
| 100.7 | A | 92, -0.58 | 4, -0.08 |
| 101.2 | A | 91, -0.58 | 2, -0.04 |
| 101.8 | A | 91, -0.58 | 6, -0.13 |
| 102.6 | A | 90, -0.58 | 2, -0.04 |
| 103.1 | A | 89, -0.58 | 2, -0.05 |
| 104.0 | A | 91, -0.60 | 3, -0.06 |
| 104.5 | A | 91, -0.60 | 3, -0.06 |
| 105.9 | A | 87, -0.58 | 4, -0.08 |
| 107.0 | A | 91, -0.61 | 2, -0.04 |
| 108.6 | A | 82, -0.56 | 4, -0.09 |
| 110.3 | A | 84, -0.58 | 13, -0.30 |
| 111.2 | A | 86, -0.60 | 5, -0.11 |
| 111.7 | A | 87, -0.61 | 6, -0.14 |
| 112.3 | A | 86, -0.61 | 5, -0.12 |
| 113.9 | A | 88, -0.63 | 1, -0.03 |
| 114.2 | A | 87, -0.63 | 5, -0.13 |
| 115.0 | A | 88, -0.64 | 2, -0.05 |
| 116.2 | A | 91, -0.66 | 2, -0.05 |
| 117.0 | A | 86, -0.63 | 10, -0.26 |
| 117.7 | A | 86, -0.63 | 5, -0.13 |
| 118.9 | A | 96, -0.72 | 3, -0.06 |
| 121.2 | A | 87, -0.66 | 3, -0.08 |
| 122.4 | A | 85, -0.65 | 2, -0.05 |
| 123.3 | A | 94, -0.73 | 1, -0.04 |
| 123.8 | A | 87, -0.68 | 1, -0.03 |
| 124.6 | A | 96, -0.75 | 1, -0.04 |
| 125.4 | A | 89, -0.70 | 5, -0.12 |
| 125.6 | A | 84, -0.66 | 3, -0.09 |
| 126.9 | A | 85, -0.68 | 3, -0.09 |
| 127.6 | A | 87, -0.69 | 2, -0.05 |
| 128.0 | A | 99, -0.79 | 0, -0.01 |
| 128.6 | A | 82, -0.66 | 11, -0.28 |
| 129.9 | A | 88, -0.72 | 4, -0.11 |
| 131.0 | A | 96, -0.79 | 1, -0.02 |
| 131.3 | A | 94, -0.77 | 3, -0.07 |
| 132.1 | A | 92, -0.76 | 3, -0.07 |
| 133.6 | A | 93, -0.78 | 3, -0.10 |
| 134.3 | A | 96, -0.80 | 2, -0.05 |
| 135.1 | A | 84, -0.72 | 4, -0.10 |
| 135.9 | A | 92, -0.78 | 1, -0.01 |
| 136.0 | A | 93, -0.80 | 0, -0.01 |
| 136.9 | A | 87, -0.75 | 2, -0.05 |
| 139.6 | A | 94, -0.82 | 1, -0.03 |
| 141.6 | A | 76, -0.70 | 3, -0.13 |
| 141.8 | A | 84, -0.72 | 3, -0.10 |
| 143.3 | A | 76, -0.69 | 9, -0.31 |
| 143.5 | A | 74, -0.66 | 9, -0.29 |
| 144.4 | A | 79, -0.72 | 8, -0.26 |
| 144.7 | A | 73, -0.66 | 6, -0.15 |
| 145.3 | A | 78, -0.71 | 9, -0.27 |
| 146.4 | A | 72, -0.66 | 6, -0.20 |
| 147.3 | A | 73, -0.68 | 1, -0.02 |
| 148.9 | A | 78, -0.73 | 3, -0.11 |
| 149.6 | A | 79, -0.74 | 3, -0.10 |
| 150.1 | A | 82, -0.77 | 11, -0.33 |
| 150.8 | A | 82, -0.78 | 12, -0.36 |
| 151.8 | A | 83, -0.79 | 7, -0.21 |
| 154.2 | A | 85, -0.83 | 5, -0.18 |
| 154.5 | A | 86, -0.83 | 3, -0.09 |
| 156.2 | A | 90, -0.89 | 2, -0.08 |
| 156.9 | A | 87, -0.85 | 4, -0.12 |
| 157.3 | A | 85, -0.84 | 5, -0.16 |
| 160.8 | A | 66, -0.67 | 5, -0.17 |
| 161.6 | A | 86, -0.88 | 2, -0.07 |
| 162.2 | A | 71, -0.71 | 5, -0.16 |
| 163.6 | A | 63, -0.65 | 2, -0.06 |
| 165.9 | A | 69, -0.72 | 6, -0.20 |
| 167.7 | A | 63, -0.66 | 3, -0.10 |
| 169.1 | A | 65, -0.69 | 9, -0.35 |
| 169.2 | A | 59, -0.62 | 10, -0.34 |
| 170.3 | A | 58, -0.61 | 9, -0.33 |
| 171.5 | A | 59, -0.63 | 9, -0.34 |
| 172.9 | A | 58, -0.63 | 8, -0.29 |
| 174.7 | A | 59, -0.64 | 9, -0.30 |
| 177.0 | A | 76, -0.85 | 3, -0.12 |
| 177.3 | A | 79, -0.87 | 1, -0.04 |
| 179.5 | A | 78, -0.88 | 1, -0.02 |
| 179.9 | A | 71, -0.81 | 8, -0.30 |
| 180.5 | A | 86, -0.96 | 2, -0.07 |
| 184.5 | A | 85, -0.98 | 2, -0.08 |
| 188.3 | A | 60, -0.70 | 2, -0.09 |
| 191.7 | A | 51, -0.61 | 0, -0.02 |
| 193.3 | A | 69, -0.84 | 3, -0.11 |
| 196.3 | A | 57, -0.69 | 1, -0.04 |
| 218.6 | A | 31, -0.42 | 1, -0.03 |
| 226.8 | A | 25, -0.35 | 0, 0.00 |
| 236.4 | A | 22, -0.33 | 1, -0.06 |
| 238.2 | A | 23, -0.34 | 0, -0.02 |
| 239.3 | A | 21, -0.32 | 1, -0.04 |
| 246.8 | A | 22, -0.34 | 1, -0.06 |
| 253.3 | A | 22, -0.34 | 0, -0.02 |
| 260.0 | A | 19, -0.31 | 0, -0.02 |
| 267.3 | A | 20, -0.34 | 0, -0.03 |
| 269.4 | A | 20, -0.33 | 1, -0.03 |
| 274.9 | A | 14, -0.24 | 0, 0.00 |

For a small change of mass, or a mode that the element dominates, and unless the mode mixes with a near one of its own symmetry, a shift is close to ω[√(1 − s(1 − m/m′)) − 1], where m and m′ are the two masses and s is the element's share of the kinetic energy. That is exact for a diatomic molecule, and for any mode to first order in the change of mass. For the mode at 184 cm⁻¹ (A) with ⁸¹Br that is 184.5 × [√(1 − 0.849 × 0.0125) − 1] = -0.98 cm⁻¹, against -0.98 from the whole matrix. The shifts are harmonic, and leave out the change of volume and the disorder of a mixture of isotopes.

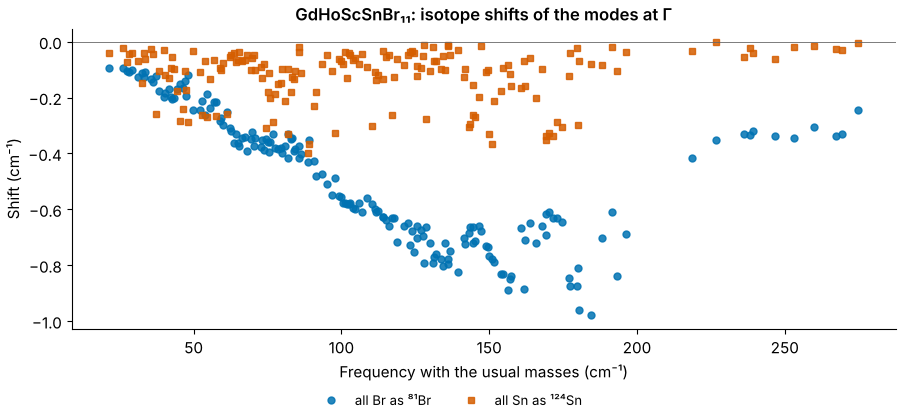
How far each real mode at Γ of ordering F1-156 (P1) moves when all atoms of one element are given another isotope's mass.

## Ordering F1-1 (P-1)

It stands for 44% of the polymorph at 300 K. Its modes are its own, so what follows isn't averaged with other orderings.

The modes are from r²SCAN+rVV10 with a Hubbard U of 3.78 eV on Gd, in our DFT code. The log of the vibrations tells of the spins, the U and the 4f electrons.

Changing an isotope changes the masses and leaves the force constants alone, so the shifts show which atoms each line belongs to. The dynamical matrix was built again from the force constants that were calculated for the vibrations at Γ, with each of the elements below in turn given another mass, and modes were paired by the overlap of their eigenvectors. A star marks a pair whose squared overlap is under 0.7, where the new mass mixes neighbouring modes and the shift means little. The masses are physical constants.

| Element | Usual mass (amu) | Substituted mass (amu) |
| --- | --- | --- |
| Br | 79.904 | 80.916 |
| Sn | 118.710 | 123.905 |

| cm⁻¹ | Symmetry | Br's share (%), and shift with ⁸¹Br (cm⁻¹) | Sn's share (%), and shift with ¹²⁴Sn (cm⁻¹) |
| --- | --- | --- | --- |
| 21.4 | Au | 71, -0.10 | 9, -0.04 |
| 26.6 | Ag | 62, -0.10 | 2, -0.01 |
| 27.3 | Au | 60, -0.10 | 15, -0.09 |
| 28.4 | Ag | 63, -0.11 | 10, -0.06 |
| 29.9 | Ag | 58, -0.11 | 4, -0.03 |
| 31.7 | Au | 58, -0.12 | 12, -0.08 |
| 33.1 | Au | 54, -0.11 | 24, -0.17 |
| 33.3 | Ag | 47, -0.10 | 5, -0.04 |
| 34.3 | Au | 72, -0.16 | 3, -0.02 |
| 34.9 | Ag | 57, -0.13 | 2, -0.02 |
| 35.5 | Ag | 55, -0.12 | 15, -0.12 |
| 37.0 | Au | 62, -0.15 | 18, -0.16 |
| 39.0 | Ag | 76, -0.19 | 4, -0.03 |
| 39.6 | Au | 71, -0.18 | 18, -0.15 |
| 40.2 | Au | 77, -0.19 | 5, -0.04 |
| 41.8 | Au | 67, -0.18 | 7, -0.06 |
| 42.4 | Ag | 42, -0.11 | 42, -0.39 |
| 42.7 | Ag | 60, -0.16 | 23, -0.22 |
| 43.9 | Ag | 68, -0.19 | 11, -0.10 |
| 44.8 | Au | 74, -0.21 | 3, -0.03 |
| 46.4 | Au | 40, -0.12 | 34, -0.35 |
| 47.0 | Ag | 84, -0.25 | 7, -0.07 |
| 47.2 | Ag | 60, -0.18 | 14, -0.14 |
| 48.6 | Au | 52, -0.16 | 15, -0.16 |
| 48.8 | Ag | 70, -0.22 | 11, -0.13 |
| 49.3 | Ag | 52, -0.16 | 20, -0.19 |
| 53.8 | Au | 79, -0.27 | 6, 0.02* |
| 54.1 | Au | 50, -0.17 | 32, -0.46* |
| 54.1 | Ag | 66, -0.22 | 13, -0.16 |
| 55.9 | Ag | 64, -0.23 | 17, -0.22 |
| 57.1 | Ag | 78, -0.28 | 4, -0.05 |
| 57.1 | Au | 62, -0.22 | 7, -0.08 |
| 57.5 | Ag | 57, -0.21 | 7, -0.08 |
| 58.5 | Ag | 84, -0.31 | 5, -0.06 |
| 58.7 | Au | 80, -0.29 | 1, -0.01 |
| 60.0 | Ag | 76, -0.28 | 8, -0.10 |
| 61.6 | Au | 74, -0.30 | 6, -0.09 |
| 61.8 | Au | 86, -0.32 | 10, -0.12 |
| 63.3 | Ag | 85, -0.34 | 1, -0.01 |
| 64.6 | Au | 86, -0.35 | 4, -0.06 |
| 64.8 | Ag | 92, -0.38 | 2, -0.02 |
| 65.4 | Au | 95, -0.39 | 2, -0.03 |
| 66.8 | Ag | 81, -0.34 | 6, -0.09 |
| 67.0 | Au | 88, -0.37 | 9, -0.13 |
| 67.5 | Ag | 80, -0.34 | 11, -0.16 |
| 68.3 | Au | 70, -0.30 | 14, -0.21 |
| 68.8 | Au | 76, -0.33 | 11, -0.14 |
| 69.3 | Ag | 84, -0.37 | 3, -0.05 |
| 70.9 | Au | 83, -0.37 | 2, -0.04 |
| 71.4 | Ag | 69, -0.31 | 19, -0.32 |
| 72.3 | Au | 78, -0.36 | 4, -0.06 |
| 72.6 | Ag | 87, -0.40 | 6, -0.10 |
| 73.8 | Au | 78, -0.36 | 3, -0.05 |
| 74.2 | Ag | 84, -0.39 | 3, -0.06 |
| 75.1 | Au | 71, -0.34 | 19, -0.32 |
| 75.9 | Ag | 68, -0.34 | 20, -0.37 |
| 76.1 | Ag | 78, -0.36 | 13, -0.16 |
| 76.2 | Au | 82, -0.39 | 2, -0.03 |
| 77.3 | Ag | 79, -0.39 | 15, -0.25 |
| 78.8 | Au | 86, -0.42 | 5, -0.08 |
| 80.1 | Au | 73, -0.37 | 3, -0.05 |
| 80.6 | Ag | 61, -0.31 | 7, -0.16 |
| 81.0 | Au | 77, -0.39 | 6, -0.10 |
| 81.8 | Ag | 75, -0.40 | 16, -0.37 |
| 82.1 | Au | 74, -0.38 | 4, -0.08 |
| 82.2 | Ag | 60, -0.30 | 24, -0.30 |
| 83.6 | Ag | 88, -0.46 | 2, -0.04 |
| 84.2 | Au | 63, -0.33 | 5, -0.10 |
| 84.3 | Ag | 75, -0.40 | 4, -0.06 |
| 84.8 | Au | 76, -0.40 | 0, -0.01 |
| 85.9 | Ag | 73, -0.40 | 6, -0.12 |
| 88.4 | Au | 70, -0.39 | 19, -0.38 |
| 88.4 | Ag | 72, -0.40 | 3, -0.06 |
| 90.0 | Au | 58, -0.33 | 37, -0.70 |
| 91.3 | Ag | 83, -0.47 | 4, -0.09 |
| 92.5 | Au | 85, -0.49 | 0, -0.01 |
| 93.3 | Au | 80, -0.47 | 7, -0.13 |
| 93.4 | Ag | 82, -0.48 | 12, -0.23 |
| 96.5 | Ag | 87, -0.53 | 12, -0.25 |
| 98.2 | Au | 93, -0.57 | 1, -0.03 |
| 98.3 | Ag | 92, -0.57 | 1, -0.01 |
| 99.1 | Au | 86, -0.53 | 4, -0.09 |
| 100.1 | Au | 87, -0.55 | 2, -0.05 |
| 100.2 | Ag | 92, -0.58 | 2, -0.05 |
| 101.7 | Ag | 92, -0.59 | 3, -0.06 |
| 102.4 | Ag | 91, -0.58 | 1, -0.02 |
| 103.1 | Au | 92, -0.59 | 6, -0.12 |
| 103.6 | Ag | 91, -0.59 | 2, -0.04 |
| 103.9 | Au | 92, -0.60 | 3, -0.07 |
| 106.7 | Au | 87, -0.59 | 4, -0.09 |
| 107.9 | Au | 87, -0.59 | 6, -0.14 |
| 108.2 | Ag | 89, -0.60 | 4, -0.10 |
| 111.7 | Au | 87, -0.61 | 4, -0.10 |
| 111.7 | Ag | 80, -0.56 | 19, -0.46 |
| 113.3 | Ag | 83, -0.59 | 4, -0.08 |
| 113.9 | Ag | 87, -0.62 | 2, -0.05 |
| 114.0 | Au | 85, -0.61 | 1, -0.02 |
| 114.7 | Au | 88, -0.63 | 7, -0.17 |
| 115.8 | Au | 90, -0.65 | 5, -0.12 |
| 116.9 | Ag | 86, -0.63 | 3, -0.07 |
| 117.4 | Ag | 90, -0.66 | 5, -0.11 |
| 118.9 | Au | 88, -0.66 | 2, -0.04 |
| 120.3 | Ag | 85, -0.64 | 2, -0.06 |
| 120.9 | Au | 98, -0.75 | 1, -0.02 |
| 121.8 | Ag | 95, -0.73 | 2, -0.05 |
| 122.7 | Ag | 90, -0.69 | 4, -0.09 |
| 123.3 | Au | 84, -0.65 | 3, -0.08 |
| 124.4 | Au | 84, -0.66 | 4, -0.12 |
| 126.8 | Ag | 88, -0.70 | 3, -0.08 |
| 127.1 | Au | 82, -0.66 | 4, -0.10 |
| 127.9 | Ag | 91, -0.73 | 1, -0.03 |
| 127.9 | Au | 90, -0.72 | 1, -0.02 |
| 128.8 | Au | 97, -0.78 | 0, -0.01 |
| 128.9 | Ag | 96, -0.77 | 1, -0.03 |
| 130.6 | Au | 94, -0.78 | 1, -0.03 |
| 130.8 | Ag | 96, -0.79 | 1, -0.02 |
| 130.9 | Au | 88, -0.72 | 4, -0.12 |
| 132.0 | Au | 82, -0.68 | 5, -0.14 |
| 132.2 | Ag | 82, -0.68 | 10, -0.28 |
| 132.8 | Ag | 87, -0.73 | 7, -0.18 |
| 134.1 | Au | 86, -0.72 | 1, -0.02 |
| 134.2 | Ag | 89, -0.75 | 3, -0.07 |
| 136.2 | Ag | 88, -0.76 | 6, -0.17 |
| 137.0 | Au | 98, -0.84 | 0, -0.01 |
| 137.6 | Ag | 90, -0.78 | 2, -0.06 |
| 139.6 | Ag | 77, -0.67 | 2, -0.05 |
| 142.2 | Ag | 89, -0.80 | 2, -0.06 |
| 143.0 | Ag | 71, -0.63 | 19, -0.56 |
| 143.8 | Au | 79, -0.72 | 7, -0.22 |
| 144.4 | Au | 71, -0.65 | 0, -0.02 |
| 145.1 | Ag | 72, -0.65 | 1, -0.02 |
| 145.5 | Au | 76, -0.70 | 12, -0.37 |
| 145.9 | Ag | 76, -0.69 | 11, -0.32 |
| 147.3 | Ag | 85, -0.79 | 9, -0.29 |
| 147.5 | Au | 76, -0.70 | 0, -0.01 |
| 148.6 | Au | 85, -0.79 | 4, -0.13 |
| 151.9 | Ag | 86, -0.82 | 2, -0.07 |
| 151.9 | Au | 84, -0.81 | 9, -0.28 |
| 153.2 | Au | 86, -0.83 | 7, -0.21 |
| 154.2 | Ag | 86, -0.83 | 2, -0.07 |
| 156.4 | Au | 83, -0.82 | 3, -0.11 |
| 156.4 | Ag | 77, -0.76 | 6, -0.19 |
| 156.7 | Au | 97, -0.95 | 1, -0.02 |
| 158.9 | Au | 77, -0.76 | 13, -0.45 |
| 160.3 | Ag | 62, -0.63 | 5, -0.16 |
| 161.0 | Au | 64, -0.64 | 8, -0.24 |
| 161.5 | Ag | 87, -0.88 | 1, -0.04 |
| 165.2 | Au | 62, -0.64 | 4, -0.15 |
| 165.8 | Ag | 72, -0.75 | 4, -0.15 |
| 166.0 | Au | 61, -0.64 | 5, -0.17 |
| 166.8 | Ag | 65, -0.68 | 2, -0.06 |
| 169.2 | Au | 55, -0.58 | 12, -0.42 |
| 170.0 | Ag | 62, -0.66 | 10, -0.33 |
| 171.4 | Ag | 57, -0.61 | 5, -0.19 |
| 173.3 | Au | 56, -0.61 | 14, -0.50 |
| 173.8 | Ag | 60, -0.65 | 7, -0.26 |
| 174.8 | Au | 70, -0.77 | 6, -0.20 |
| 176.0 | Ag | 69, -0.77 | 1, -0.03 |
| 181.0 | Au | 88, -1.01 | 4, -0.15 |
| 181.4 | Ag | 84, -0.95 | 5, -0.17 |
| 182.0 | Au | 84, -0.96 | 1, -0.03 |
| 185.0 | Au | 52, -0.60 | 5, -0.20 |
| 185.0 | Ag | 87, -1.01 | 1, -0.04 |
| 191.7 | Ag | 69, -0.83 | 2, -0.09 |
| 196.1 | Au | 74, -0.90 | 3, -0.12 |
| 207.9 | Au | 30, -0.40 | 0, -0.01 |
| 208.7 | Ag | 30, -0.39 | 0, -0.01 |
| 226.6 | Au | 25, -0.36 | 0, -0.02 |
| 231.0 | Ag | 22, -0.31 | 0, -0.02 |
| 239.5 | Au | 25, -0.37 | 1, -0.05 |
| 246.6 | Ag | 22, -0.34 | 0, -0.01 |
| 248.2 | Au | 23, -0.35 | 1, -0.04 |
| 253.1 | Ag | 21, -0.34 | 0, -0.01 |
| 258.6 | Au | 22, -0.36 | 1, -0.07 |
| 264.2 | Ag | 20, -0.34 | 0, 0.00 |
| 273.6 | Ag | 16, -0.28 | 0, -0.02 |
| 277.9 | Au | 15, -0.26 | 0, -0.01 |

For a small change of mass, or a mode that the element dominates, and unless the mode mixes with a near one of its own symmetry, a shift is close to ω[√(1 − s(1 − m/m′)) − 1], where m and m′ are the two masses and s is the element's share of the kinetic energy. That is exact for a diatomic molecule, and for any mode to first order in the change of mass. For the mode at 185 cm⁻¹ (Ag) with ⁸¹Br that is 185.0 × [√(1 − 0.873 × 0.0125) − 1] = -1.01 cm⁻¹, against -1.01 from the whole matrix. The shifts are harmonic, and leave out the change of volume and the disorder of a mixture of isotopes.

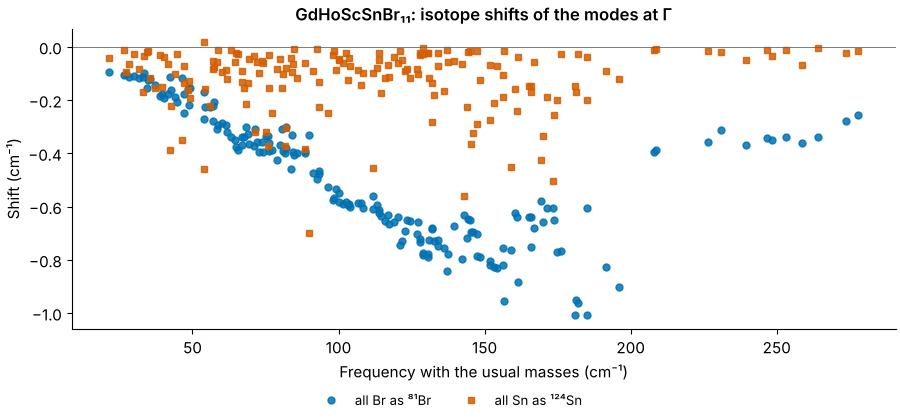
How far each real mode at Γ of ordering F1-1 (P-1) moves when all atoms of one element are given another isotope's mass.
